# The electronic properties of each polymorph of Au5I4Cl

The nominal charges in Au5I4Cl are Au +1, I -1 and Cl -1. A search with a learned interatomic potential found its low states, of which a few were chosen to stand for the rest. The states were relaxed in DFT (VASP 6.6.1, r²SCAN+rVV10, PAW, a cutoff of 600 eV, no spin-orbit coupling and no U), keeping their symmetry. They were picked by the potential's energies, as the lowest states of the close polymorphs and of some unlike ones, with samples of the orderings, so some low states are left out. The relaxations used a coarser k-mesh than the final energies and bands. A structure is given by its space group, its conventional cell in Å and degrees, and one atom of each site, with its Wyckoff position and fractional coordinates. Wave vectors and meshes refer to the primitive cell that was calculated, which isn't always the one printed. An atom's neighbours are those within 1.2 times the distance of its nearest, with each distance scaled by the two atoms' covalent radii, and any within the sum of those radii.

The states, with their space group (at a looser tolerance than in the listed structures), their energy in meV per atom above the lowest in DFT and in the learned potential, their volume in Å³/atom, and their r²SCAN+rVV10 gap in eV:
F1-1 (one ordering of polymorph F1), P1: 0.0, 0.0, 31.07, 1.77 (2.75 in the hybrid)
F1-SQS (a special quasirandom structure of polymorph F1), P1: +0.7, +0.5, 31.00, 1.74 (2.72 in the hybrid)
F1-58 (an ordering of polymorph F1), P1: +0.8, +0.7, 31.04, 1.74 (2.71 in the hybrid)
F1-128 (an ordering of polymorph F1), P1: +1.2, +1.0, 31.10, 1.78 (2.76 in the hybrid)
F2-1 (one ordering of polymorph F2), C2/m: +1.2, +2.3, 31.12, 1.46 (2.42 in the hybrid)
F1-219 (an ordering of polymorph F1), P1: +1.4, +1.3, 31.06, 1.77 (2.74 in the hybrid)
F2-19 (an ordering of polymorph F2), P1: +4.0, +4.5, 30.87, 1.54 (2.50 in the hybrid)
F2-64 (an ordering of polymorph F2), P1: +4.7, +5.3, 31.01, 1.60 (2.55 in the hybrid)
S480 (an ordered state), Cmm2: +4.7, +3.6, 30.86, 1.27 (2.24 in the hybrid)
F2-186 (an ordering of polymorph F2), P1: +5.7, +6.1, 31.02, 1.57 (2.52 in the hybrid)
S575 (an ordered state), P1: +5.8, +5.2, 30.97, 1.70 (2.66 in the hybrid)
S531 (an ordered state), Cmm2: +5.8, +4.8, 30.86, 1.09 (2.06 in the hybrid)
S680 (an ordered state), P1: +7.8, +7.2, 31.20, 1.63 (2.60 in the hybrid)
S685 (an ordered state), P1: +8.8, +9.4, 31.00, 2.10 (3.02 in the hybrid)
S686 (an ordered state), P1: +11.1, +10.6, 31.26, 1.88 (2.88 in the hybrid)
S722 (an ordered state), P-1: +12.2, +14.1, 30.53, 0.61 (1.34 in the hybrid)
S702 (an ordered state of polymorph S686), P1: +13.1, +12.3, 31.29, 1.79 (2.77 in the hybrid)
The hybrid's share of exact exchange is 1/ε∞. For S480, S685, S686, S722, F1-219, F1-58, F1-128, F2-1, F2-64, F2-19, F2-186, S531, S575, S680 and S702 it was taken from another low structure's ε∞. Any other ordering takes its framework's.

The polymorphs in DFT, with the static energy of the lowest state calculated for each, in meV per atom above the lowest of all and then against the competing mixture:
F1: 0.0, -5.1
F2: +1.2, -4.0
S480: +4.7, -0.4
S575: +5.8, +0.7
S531: +5.8, +0.7
S680: +7.8, +2.7
S685: +8.8, +3.7
S686: +11.1, +6.0
S722: +12.2, +7.0
In static DFT Au5I4Cl lies 5.1 meV/atom below AuCl3, Au and AuI3, which are DFT's lowest mixture of the solids that the potential put in a mixture at any temperature. With the potential's free energies shifted by DFT, the lowest polymorph with DFT and its free energy above the products in meV per atom are F1 at -11.1 at 100 K, F1 at -23.5 at 300 K, F1 at -33.1 at 450 K, F1 at -26.1 at 600 K and F1 at +66.6 at 900 K. On that basis, at 100, 300 and 450 K Au5I4Cl would not split into Au, AuCl3 and AuI3; at 600 K it would not split into Au, I2 gas and ICl gas; at 900 K it is unstable, and would split into Au, I2 gas and ICl gas.

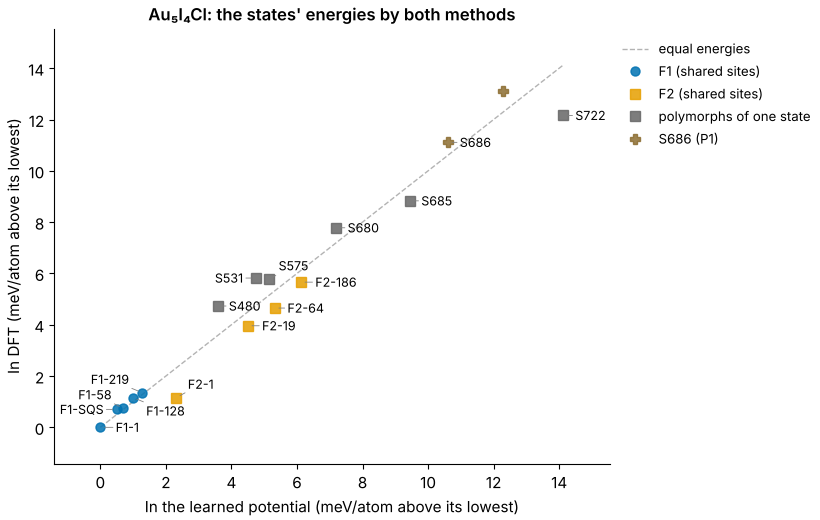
The static energies of the 17 states relaxed in r²SCAN+rVV10 against the learned potential's, by polymorph. Both put F1-1 lowest. After a common shift the two differ by 0.8 meV/atom, as a root mean square.

## Each polymorph's properties

Each polymorph has its own properties, averaged over its own orderings and no others. An ordering's share is the potential's, for all the orderings that it stands for, times the Boltzmann factor of what DFT changes in the energy of its cell. Where one ordering's DFT energy is rough, its polymorph keeps the potential's shares, and DFT moves no weight. An error of 1 meV per atom in a large cell is several kT, so DFT's shares can fall on one ordering by chance, and the average under the potential's own shares follows in brackets. The spread is that over the orderings. The polymorphs' properties are for static structures, with no thermal expansion and no shift of the gap by vibrations.

Polymorph F1 at 100 K: F1-1 59%, F1-58 34%, F1-128 4.0%, F1-219 2.6%. That is 2.1 effective orderings, and DFT moved 7.6% of the weight.
volume: 31.06 Å³/atom, spread 0.02 (31.06)
r²SCAN+rVV10 gap: 1.761 eV, spread 0.018 (1.759)
r²SCAN+rVV10 direct gap: 1.939 eV, spread 0.021 (1.938)
gap in the hybrid: 2.735 eV, spread 0.019 (2.733)
mean inverse hole mass: 1.71 per electron mass, spread 0.06 (1.71)
mean inverse electron mass: 1.28 per electron mass, spread 0.12 (1.30)
framework's ε∞: 6.12, over 59% of the weight

Polymorph F1 at 200 K: F1-58 40%, F1-1 23%, F1-219 21%, F1-128 15%. That is 3.5 effective orderings, and DFT moved 4.4% of the weight.
volume: 31.06 Å³/atom, spread 0.02 (31.06)
r²SCAN+rVV10 gap: 1.757 eV, spread 0.018 (1.758)
r²SCAN+rVV10 direct gap: 1.935 eV, spread 0.023 (1.936)
gap in the hybrid: 2.732 eV, spread 0.020 (2.733)
mean inverse hole mass: 1.69 per electron mass, spread 0.09 (1.68)
mean inverse electron mass: 1.40 per electron mass, spread 0.14 (1.41)
framework's ε∞: 6.12, over 23% of the weight

Polymorph F1 at 300 K: F1-219 35%, F1-58 33%, F1-128 19%, F1-1 13%. That is 3.5 effective orderings, and DFT moved 2.7% of the weight.
volume: 31.06 Å³/atom, spread 0.02 (31.06)
r²SCAN+rVV10 gap: 1.759 eV, spread 0.017 (1.760)
r²SCAN+rVV10 direct gap: 1.935 eV, spread 0.023 (1.936)
gap in the hybrid: 2.735 eV, spread 0.019 (2.735)
mean inverse hole mass: 1.67 per electron mass, spread 0.10 (1.66)
mean inverse electron mass: 1.44 per electron mass, spread 0.13 (1.45)
framework's ε∞: 6.12, over 13% of the weight

Polymorph F1 at 450 K: F1-219 46%, F1-58 27%, F1-128 19%, F1-1 8.2%. That is 3.1 effective orderings, and DFT moved 1.7% of the weight.
volume: 31.06 Å³/atom, spread 0.02 (31.06)
r²SCAN+rVV10 gap: 1.761 eV, spread 0.015 (1.761)
r²SCAN+rVV10 direct gap: 1.936 eV, spread 0.022 (1.936)
gap in the hybrid: 2.737 eV, spread 0.018 (2.737)
mean inverse hole mass: 1.66 per electron mass, spread 0.10 (1.66)
mean inverse electron mass: 1.47 per electron mass, spread 0.12 (1.48)
framework's ε∞: 6.12, over 8.2% of the weight

Polymorph F1 at 600 K: F1-219 51%, F1-58 23%, F1-128 19%, F1-1 6.3%. That is 2.8 effective orderings, and DFT moved 1.2% of the weight.
volume: 31.06 Å³/atom, spread 0.02 (31.06)
r²SCAN+rVV10 gap: 1.762 eV, spread 0.015 (1.762)
r²SCAN+rVV10 direct gap: 1.936 eV, spread 0.021 (1.936)
gap in the hybrid: 2.738 eV, spread 0.017 (2.738)
mean inverse hole mass: 1.66 per electron mass, spread 0.09 (1.65)
mean inverse electron mass: 1.49 per electron mass, spread 0.11 (1.49)
framework's ε∞: 6.12, over 6.3% of the weight

Polymorph F1 at 750 K: F1-219 54%, F1-58 21%, F1-128 19%, F1-1 5.3%. That is 2.6 effective orderings, and DFT moved 0.9% of the weight.
volume: 31.06 Å³/atom, spread 0.02 (31.06)
r²SCAN+rVV10 gap: 1.762 eV, spread 0.014 (1.762)
r²SCAN+rVV10 direct gap: 1.936 eV, spread 0.021 (1.936)
gap in the hybrid: 2.739 eV, spread 0.017 (2.739)
mean inverse hole mass: 1.65 per electron mass, spread 0.09 (1.65)
mean inverse electron mass: 1.50 per electron mass, spread 0.11 (1.50)
framework's ε∞: 6.12, over 5.3% of the weight

Polymorph F1 at 900 K: F1-219 56%, F1-58 20%, F1-128 19%, F1-1 4.8%. That is 2.5 effective orderings, and DFT moved 0.8% of the weight.
volume: 31.06 Å³/atom, spread 0.02 (31.06)
r²SCAN+rVV10 gap: 1.762 eV, spread 0.014 (1.763)
r²SCAN+rVV10 direct gap: 1.936 eV, spread 0.021 (1.936)
gap in the hybrid: 2.739 eV, spread 0.016 (2.739)
mean inverse hole mass: 1.65 per electron mass, spread 0.09 (1.65)
mean inverse electron mass: 1.50 per electron mass, spread 0.10 (1.50)
framework's ε∞: 6.12, over 4.8% of the weight

Polymorph F1 at 1050 K: F1-219 58%, F1-58 19%, F1-128 18%, F1-1 4.4%. That is 2.5 effective orderings, and DFT moved 0.6% of the weight.
volume: 31.06 Å³/atom, spread 0.02 (31.06)
r²SCAN+rVV10 gap: 1.763 eV, spread 0.014 (1.763)
r²SCAN+rVV10 direct gap: 1.936 eV, spread 0.021 (1.936)
gap in the hybrid: 2.739 eV, spread 0.016 (2.740)
mean inverse hole mass: 1.65 per electron mass, spread 0.09 (1.65)
mean inverse electron mass: 1.50 per electron mass, spread 0.10 (1.50)
framework's ε∞: 6.12, over 4.4% of the weight

Polymorph F1 at 1200 K: F1-219 59%, F1-58 19%, F1-128 18%, F1-1 4.1%. That is 2.4 effective orderings, and DFT moved 0.5% of the weight.
volume: 31.06 Å³/atom, spread 0.02 (31.06)
r²SCAN+rVV10 gap: 1.763 eV, spread 0.013 (1.763)
r²SCAN+rVV10 direct gap: 1.936 eV, spread 0.020 (1.936)
gap in the hybrid: 2.740 eV, spread 0.016 (2.740)
mean inverse hole mass: 1.65 per electron mass, spread 0.09 (1.65)
mean inverse electron mass: 1.51 per electron mass, spread 0.10 (1.51)
framework's ε∞: 6.12, over 4.1% of the weight

Polymorph F1 at 1500 K: F1-219 61%, F1-128 18%, F1-58 18%, F1-1 3.8%. That is 2.3 effective orderings, and DFT moved 0.4% of the weight.
volume: 31.06 Å³/atom, spread 0.02 (31.06)
r²SCAN+rVV10 gap: 1.763 eV, spread 0.013 (1.763)
r²SCAN+rVV10 direct gap: 1.936 eV, spread 0.020 (1.936)
gap in the hybrid: 2.740 eV, spread 0.015 (2.740)
mean inverse hole mass: 1.65 per electron mass, spread 0.09 (1.65)
mean inverse electron mass: 1.51 per electron mass, spread 0.10 (1.51)
framework's ε∞: 6.12, over 3.8% of the weight

Polymorph F1 at 1800 K: F1-219 62%, F1-128 18%, F1-58 17%, F1-1 3.5%. That is 2.3 effective orderings, and DFT moved 0.4% of the weight.
volume: 31.06 Å³/atom, spread 0.02 (31.06)
r²SCAN+rVV10 gap: 1.763 eV, spread 0.013 (1.763)
r²SCAN+rVV10 direct gap: 1.936 eV, spread 0.020 (1.936)
gap in the hybrid: 2.740 eV, spread 0.015 (2.740)
mean inverse hole mass: 1.65 per electron mass, spread 0.09 (1.65)
mean inverse electron mass: 1.51 per electron mass, spread 0.10 (1.51)
framework's ε∞: 6.12, over 3.5% of the weight

Polymorph F2 at 100 K: F2-1 100%. That is 1.0 effective orderings, and DFT moved 0.6% of the weight.
volume: 31.12 Å³/atom, spread 0.00 (31.11)
r²SCAN+rVV10 gap: 1.460 eV, spread 0.002 (1.460)
r²SCAN+rVV10 direct gap: 1.966 eV, spread 0.007 (1.964)
gap in the hybrid: 2.421 eV, spread 0.002 (2.422)
mean inverse hole mass: 2.33 per electron mass, spread 0.01 (2.33)
mean inverse electron mass: 1.24 per electron mass, spread 0.01 (1.24)

Polymorph F2 at 200 K: F2-1 78%, F2-19 13%, F2-64 6.8%, F2-186 1.4%. That is 1.6 effective orderings, and DFT moved 30% of the weight.
volume: 31.07 Å³/atom, spread 0.09 (31.01)
r²SCAN+rVV10 gap: 1.482 eV, spread 0.044 (1.512)
r²SCAN+rVV10 direct gap: 1.893 eV, spread 0.139 (1.792)
gap in the hybrid: 2.441 eV, spread 0.040 (2.468)
mean inverse hole mass: 2.26 per electron mass, spread 0.13 (2.16)
mean inverse electron mass: 1.34 per electron mass, spread 0.21 (1.49)

Polymorph F2 at 300 K: F2-19 34%, F2-64 29%, F2-1 24%, F2-186 13%. That is 3.6 effective orderings, and DFT moved 13% of the weight.
volume: 30.99 Å³/atom, spread 0.09 (30.97)
r²SCAN+rVV10 gap: 1.544 eV, spread 0.052 (1.556)
r²SCAN+rVV10 direct gap: 1.712 eV, spread 0.142 (1.671)
gap in the hybrid: 2.498 eV, spread 0.048 (2.509)
mean inverse hole mass: 2.08 per electron mass, spread 0.14 (2.04)
mean inverse electron mass: 1.62 per electron mass, spread 0.22 (1.67)

Polymorph F2 at 450 K: F2-64 37%, F2-19 30%, F2-186 28%, F2-1 5.0%. That is 3.2 effective orderings, and DFT moved 5.3% of the weight.
volume: 30.98 Å³/atom, spread 0.07 (30.97)
r²SCAN+rVV10 gap: 1.568 eV, spread 0.033 (1.569)
r²SCAN+rVV10 direct gap: 1.655 eV, spread 0.073 (1.648)
gap in the hybrid: 2.520 eV, spread 0.032 (2.522)
mean inverse hole mass: 2.02 per electron mass, spread 0.07 (2.01)
mean inverse electron mass: 1.70 per electron mass, spread 0.12 (1.70)

Polymorph F2 at 600 K: F2-64 37%, F2-186 36%, F2-19 25%, F2-1 2.0%. That is 3.0 effective orderings, and DFT moved 3.6% of the weight.
volume: 30.98 Å³/atom, spread 0.07 (30.98)
r²SCAN+rVV10 gap: 1.573 eV, spread 0.026 (1.573)
r²SCAN+rVV10 direct gap: 1.647 eV, spread 0.049 (1.646)
gap in the hybrid: 2.525 eV, spread 0.026 (2.525)
mean inverse hole mass: 2.00 per electron mass, spread 0.05 (2.00)
mean inverse electron mass: 1.71 per electron mass, spread 0.09 (1.71)

Polymorph F2 at 750 K: F2-186 40%, F2-64 36%, F2-19 22%, F2-1 1.2%. That is 2.9 effective orderings, and DFT moved 2.8% of the weight.
volume: 30.98 Å³/atom, spread 0.06 (30.98)
r²SCAN+rVV10 gap: 1.575 eV, spread 0.024 (1.574)
r²SCAN+rVV10 direct gap: 1.646 eV, spread 0.038 (1.646)
gap in the hybrid: 2.527 eV, spread 0.023 (2.526)
mean inverse hole mass: 2.00 per electron mass, spread 0.04 (2.00)
mean inverse electron mass: 1.71 per electron mass, spread 0.08 (1.70)

Polymorph F2 at 900 K: F2-186 44%, F2-64 36%, F2-19 20%. That is 2.8 effective orderings, and DFT moved 2.3% of the weight.
volume: 30.99 Å³/atom, spread 0.06 (30.99)
r²SCAN+rVV10 gap: 1.575 eV, spread 0.022 (1.575)
r²SCAN+rVV10 direct gap: 1.646 eV, spread 0.033 (1.646)
gap in the hybrid: 2.527 eV, spread 0.022 (2.527)
mean inverse hole mass: 2.00 per electron mass, spread 0.03 (2.00)
mean inverse electron mass: 1.70 per electron mass, spread 0.08 (1.70)

Polymorph F2 at 1050 K: F2-186 46%, F2-64 35%, F2-19 19%. That is 2.7 effective orderings, and DFT moved 1.9% of the weight.
volume: 30.99 Å³/atom, spread 0.06 (30.99)
r²SCAN+rVV10 gap: 1.576 eV, spread 0.021 (1.575)
r²SCAN+rVV10 direct gap: 1.646 eV, spread 0.029 (1.646)
gap in the hybrid: 2.528 eV, spread 0.021 (2.527)
mean inverse hole mass: 2.00 per electron mass, spread 0.03 (2.00)
mean inverse electron mass: 1.70 per electron mass, spread 0.07 (1.70)

Polymorph F2 at 1200 K: F2-186 48%, F2-64 34%, F2-19 17%. That is 2.7 effective orderings, and DFT moved 1.7% of the weight.
volume: 30.99 Å³/atom, spread 0.06 (30.99)
r²SCAN+rVV10 gap: 1.576 eV, spread 0.020 (1.576)
r²SCAN+rVV10 direct gap: 1.646 eV, spread 0.028 (1.647)
gap in the hybrid: 2.528 eV, spread 0.020 (2.528)
mean inverse hole mass: 2.00 per electron mass, spread 0.03 (2.00)
mean inverse electron mass: 1.70 per electron mass, spread 0.07 (1.70)

Polymorph F2 at 1500 K: F2-186 50%, F2-64 33%, F2-19 16%. That is 2.6 effective orderings, and DFT moved 1.3% of the weight.
volume: 30.99 Å³/atom, spread 0.05 (30.99)
r²SCAN+rVV10 gap: 1.576 eV, spread 0.019 (1.576)
r²SCAN+rVV10 direct gap: 1.647 eV, spread 0.025 (1.647)
gap in the hybrid: 2.528 eV, spread 0.019 (2.528)
mean inverse hole mass: 2.00 per electron mass, spread 0.02 (2.00)
mean inverse electron mass: 1.70 per electron mass, spread 0.07 (1.70)

Polymorph F2 at 1800 K: F2-186 52%, F2-64 33%, F2-19 15%. That is 2.5 effective orderings, and DFT moved 1.1% of the weight.
volume: 30.99 Å³/atom, spread 0.05 (30.99)
r²SCAN+rVV10 gap: 1.576 eV, spread 0.019 (1.576)
r²SCAN+rVV10 direct gap: 1.647 eV, spread 0.024 (1.647)
gap in the hybrid: 2.529 eV, spread 0.019 (2.528)
mean inverse hole mass: 2.00 per electron mass, spread 0.02 (2.00)
mean inverse electron mass: 1.70 per electron mass, spread 0.07 (1.70)

Polymorph S480, which is taken as one ordered structure:
volume: 30.86 Å³/atom
r²SCAN+rVV10 gap: 1.273 eV
r²SCAN+rVV10 direct gap: 1.562 eV
gap in the hybrid: 2.241 eV
mean inverse hole mass: 1.90 per electron mass
mean inverse electron mass: 1.63 per electron mass

Polymorph S575, which is taken as one ordered structure:
volume: 30.97 Å³/atom
r²SCAN+rVV10 gap: 1.696 eV
r²SCAN+rVV10 direct gap: 1.851 eV
gap in the hybrid: 2.665 eV
mean inverse hole mass: 1.63 per electron mass
mean inverse electron mass: 1.37 per electron mass

Polymorph S531, which is taken as one ordered structure:
volume: 30.86 Å³/atom
r²SCAN+rVV10 gap: 1.093 eV
r²SCAN+rVV10 direct gap: 1.274 eV
gap in the hybrid: 2.060 eV
mean inverse hole mass: 1.94 per electron mass
mean inverse electron mass: 0.84 per electron mass

Polymorph S680, which is taken as one ordered structure:
volume: 31.20 Å³/atom
r²SCAN+rVV10 gap: 1.631 eV
r²SCAN+rVV10 direct gap: 1.850 eV
gap in the hybrid: 2.596 eV
mean inverse hole mass: 1.86 per electron mass
mean inverse electron mass: 0.39 per electron mass

Polymorph S685, which is taken as one ordered structure:
volume: 31.00 Å³/atom
r²SCAN+rVV10 gap: 2.101 eV
r²SCAN+rVV10 direct gap: 2.184 eV
gap in the hybrid: 3.022 eV
mean inverse hole mass: 0.61 per electron mass
mean inverse electron mass: 2.69 per electron mass

Polymorph S686 at 100 K, from its state S686 alone, its lowest in free energy:
volume: 31.26 Å³/atom
r²SCAN+rVV10 gap: 1.885 eV
r²SCAN+rVV10 direct gap: 1.898 eV
gap in the hybrid: 2.881 eV
mean inverse hole mass: 1.67 per electron mass
mean inverse electron mass: 0.88 per electron mass

Polymorph S686 at 200 K, from its state S686 alone, its lowest in free energy:
volume: 31.26 Å³/atom
r²SCAN+rVV10 gap: 1.885 eV
r²SCAN+rVV10 direct gap: 1.898 eV
gap in the hybrid: 2.881 eV
mean inverse hole mass: 1.67 per electron mass
mean inverse electron mass: 0.88 per electron mass

Polymorph S686 at 300 K, from its state S686 alone, its lowest in free energy:
volume: 31.26 Å³/atom
r²SCAN+rVV10 gap: 1.885 eV
r²SCAN+rVV10 direct gap: 1.898 eV
gap in the hybrid: 2.881 eV
mean inverse hole mass: 1.67 per electron mass
mean inverse electron mass: 0.88 per electron mass

Polymorph S686 at 450 K, from its state S686 alone, its lowest in free energy:
volume: 31.26 Å³/atom
r²SCAN+rVV10 gap: 1.885 eV
r²SCAN+rVV10 direct gap: 1.898 eV
gap in the hybrid: 2.881 eV
mean inverse hole mass: 1.67 per electron mass
mean inverse electron mass: 0.88 per electron mass

Polymorph S686 at 600 K, from its state S702 alone, its lowest in free energy:
volume: 31.29 Å³/atom
r²SCAN+rVV10 gap: 1.793 eV
r²SCAN+rVV10 direct gap: 1.806 eV
gap in the hybrid: 2.771 eV
mean inverse hole mass: 1.62 per electron mass
mean inverse electron mass: 1.08 per electron mass

Polymorph S686 at 750 K, from its state S702 alone, its lowest in free energy:
volume: 31.29 Å³/atom
r²SCAN+rVV10 gap: 1.793 eV
r²SCAN+rVV10 direct gap: 1.806 eV
gap in the hybrid: 2.771 eV
mean inverse hole mass: 1.62 per electron mass
mean inverse electron mass: 1.08 per electron mass

Polymorph S686 at 900 K, from its state S702 alone, its lowest in free energy:
volume: 31.29 Å³/atom
r²SCAN+rVV10 gap: 1.793 eV
r²SCAN+rVV10 direct gap: 1.806 eV
gap in the hybrid: 2.771 eV
mean inverse hole mass: 1.62 per electron mass
mean inverse electron mass: 1.08 per electron mass

Polymorph S686 at 1050 K, from its state S702 alone, its lowest in free energy:
volume: 31.29 Å³/atom
r²SCAN+rVV10 gap: 1.793 eV
r²SCAN+rVV10 direct gap: 1.806 eV
gap in the hybrid: 2.771 eV
mean inverse hole mass: 1.62 per electron mass
mean inverse electron mass: 1.08 per electron mass

Polymorph S686 at 1200 K, from its state S702 alone, its lowest in free energy:
volume: 31.29 Å³/atom
r²SCAN+rVV10 gap: 1.793 eV
r²SCAN+rVV10 direct gap: 1.806 eV
gap in the hybrid: 2.771 eV
mean inverse hole mass: 1.62 per electron mass
mean inverse electron mass: 1.08 per electron mass

Polymorph S686 at 1500 K, from its state S702 alone, its lowest in free energy:
volume: 31.29 Å³/atom
r²SCAN+rVV10 gap: 1.793 eV
r²SCAN+rVV10 direct gap: 1.806 eV
gap in the hybrid: 2.771 eV
mean inverse hole mass: 1.62 per electron mass
mean inverse electron mass: 1.08 per electron mass

Polymorph S686 at 1800 K, from its state S702 alone, its lowest in free energy:
volume: 31.29 Å³/atom
r²SCAN+rVV10 gap: 1.793 eV
r²SCAN+rVV10 direct gap: 1.806 eV
gap in the hybrid: 2.771 eV
mean inverse hole mass: 1.62 per electron mass
mean inverse electron mass: 1.08 per electron mass

Polymorph S722, which is taken as one ordered structure:
volume: 30.53 Å³/atom
r²SCAN+rVV10 gap: 0.607 eV
r²SCAN+rVV10 direct gap: 0.607 eV
gap in the hybrid: 1.339 eV
mean inverse hole mass: 0.92 per electron mass
mean inverse electron mass: 1.58 per electron mass

The average r²SCAN+rVV10 gap of polymorph F1 at 300 K, as each ordering's share times its value:
F1-219: 0.3494 × 1.766 = 0.6170
F1-58: 0.3325 × 1.736 = 0.5773
F1-128: 0.1874 × 1.777 = 0.3330
F1-1: 0.1307 × 1.774 = 0.2318
The sum is 1.7591 over shares of 1.0000, which gives 1.759 eV.

The average r²SCAN+rVV10 gap of polymorph F1 at 900 K, as each ordering's share times its value:
F1-219: 0.5635 × 1.766 = 0.9951
F1-58: 0.2018 × 1.736 = 0.3503
F1-128: 0.1870 × 1.777 = 0.3323
F1-1: 0.0477 × 1.774 = 0.0845
The sum is 1.7623 over shares of 1.0000, which gives 1.762 eV.

The average r²SCAN+rVV10 gap of polymorph F2 at 300 K, as each ordering's share times its value:
F2-19: 0.3387 × 1.545 = 0.5233
F2-64: 0.2935 × 1.598 = 0.4691
F2-1: 0.2376 × 1.460 = 0.3468
F2-186: 0.1302 × 1.572 = 0.2047
The sum is 1.5439 over shares of 1.0000, which gives 1.544 eV.

The average r²SCAN+rVV10 gap of polymorph F2 at 900 K, as each ordering's share times its value:
F2-186: 0.4372 × 1.572 = 0.6875
F2-64: 0.3557 × 1.598 = 0.5685
F2-19: 0.1992 × 1.545 = 0.3077
F2-1: 0.0079 × 1.460 = 0.0115
The sum is 1.5751 over shares of 1.0000, which gives 1.575 eV.

The mean density of states of polymorph F1 at 300 K, per eV and atom, every 0.2 eV from -8 eV, with each ordering's valence top or Fermi level at 0:
0.00 0.00 0.00 0.00 0.00 0.00 0.05 0.25 0.57 0.65 1.02 0.88 0.81 0.63 0.45 0.96 1.56 2.36 2.41 1.52 1.39 1.29 1.57 1.76 2.15 2.25 2.59 2.21 1.56 1.33 1.20 0.98 0.91 1.13 1.00 0.81 0.64 0.51 0.43 0.15 0.04 0.00 0.00 0.00 0.00 0.00 0.00 0.00 0.02 0.18 0.55 0.60 0.71 0.92 0.87 0.60 0.55 0.39 0.22 0.26 0.43 0.32 0.22 0.21 0.31 0.27 0.14 0.24 0.20 0.13 0.28 0.39 0.38 0.49 0.45

The mean density of states of polymorph F1 at 900 K, per eV and atom, every 0.2 eV from -8 eV, with each ordering's valence top or Fermi level at 0:
0.00 0.00 0.00 0.00 0.00 0.00 0.04 0.23 0.56 0.62 1.03 0.91 0.82 0.64 0.40 0.94 1.54 2.34 2.46 1.53 1.37 1.30 1.56 1.75 2.12 2.24 2.61 2.23 1.56 1.35 1.20 0.98 0.91 1.13 1.00 0.82 0.65 0.51 0.43 0.16 0.04 0.00 0.00 0.00 0.00 0.00 0.00 0.00 0.01 0.17 0.54 0.60 0.71 0.92 0.88 0.61 0.55 0.39 0.21 0.26 0.43 0.33 0.22 0.21 0.30 0.29 0.13 0.24 0.21 0.13 0.27 0.39 0.38 0.49 0.44

The mean density of states of polymorph F2 at 300 K, per eV and atom, every 0.2 eV from -8 eV, with each ordering's valence top or Fermi level at 0:
0.00 0.00 0.00 0.00 0.00 0.05 0.21 0.36 0.56 0.83 0.89 0.66 0.68 0.75 0.83 1.47 2.31 2.15 1.71 1.37 1.40 1.61 1.68 2.04 1.86 1.97 2.42 1.97 1.48 1.34 1.10 0.98 1.03 0.91 0.87 0.85 0.71 0.54 0.29 0.06 0.03 0.00 0.00 0.00 0.00 0.00 0.00 0.02 0.19 0.49 0.53 0.61 0.78 0.83 0.68 0.52 0.43 0.33 0.21 0.24 0.30 0.43 0.29 0.21 0.20 0.25 0.23 0.17 0.19 0.24 0.25 0.29 0.41 0.62 0.71

The mean density of states of polymorph F2 at 900 K, per eV and atom, every 0.2 eV from -8 eV, with each ordering's valence top or Fermi level at 0:
0.00 0.00 0.00 0.00 0.00 0.06 0.24 0.34 0.57 0.83 0.82 0.68 0.69 0.77 0.81 1.46 2.35 2.15 1.69 1.36 1.39 1.62 1.70 2.01 1.90 1.93 2.45 1.95 1.52 1.34 1.07 0.96 1.05 0.91 0.85 0.87 0.73 0.53 0.31 0.06 0.02 0.00 0.00 0.00 0.00 0.00 0.00 0.01 0.18 0.49 0.51 0.65 0.83 0.80 0.69 0.50 0.41 0.34 0.22 0.25 0.33 0.45 0.27 0.18 0.16 0.23 0.27 0.20 0.22 0.23 0.25 0.31 0.40 0.59 0.71

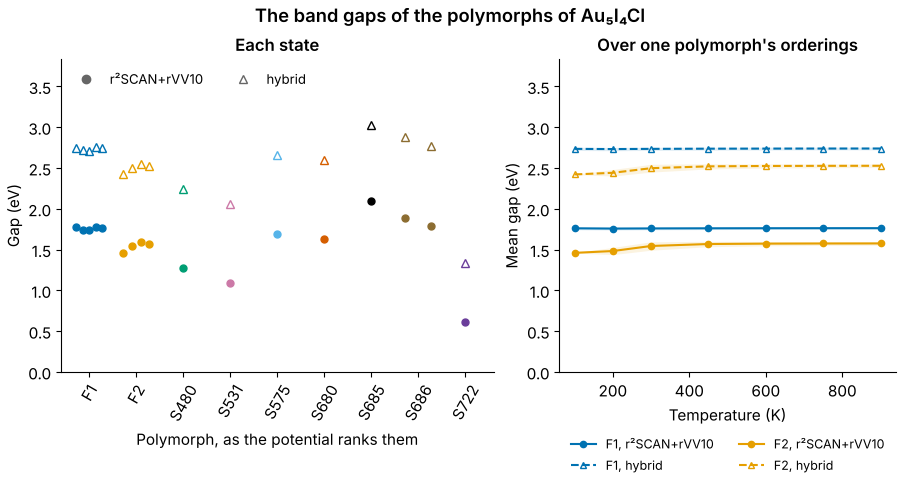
Left, the gaps of each polymorph's states that have DFT, with the hybrid's as triangles; in r²SCAN+rVV10 F1 has 1.74 to 1.78 eV, counting the cell that began quasirandom. Right, each polymorph with shared sites averaged over its own static orderings alone, with their spread shaded. In r²SCAN+rVV10 F1 has 1.76 eV at 300 K and 1.76 at 900 K; F2 has 1.54 eV at 300 K and 1.58 at 900 K.

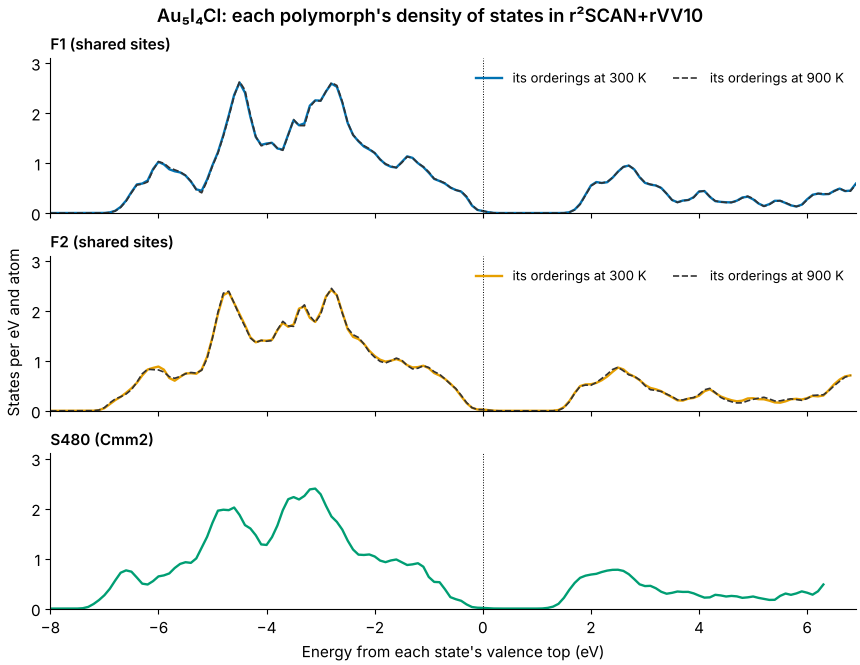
The density of states of F1, F2 and S480, the lowest 3 polymorphs in the potential at 300 K that have DFT. F1 and F2 are each averaged over its own static orderings, as weighted at 300 and 900 K. Each state's valence top is put at 0, and each is smeared by 0.1 eV.
